# Powder patterns and thermal motion: Al2ZnW3O13, polymorph F2

DFT here is VASP in r²SCAN+rVV10.

The nominal charges in Al2ZnW3O13 are Al +3, Zn +2, W +6 and O -2.

The phonons here are calculated in the learned interatomic potential that was used for the structure search.

A powder pattern is how a laboratory would recognise the phase. The lines' places follow from the cell by Bragg's law, λ = 2d sin θ, and their strengths from the structure factor F = Σ f·exp(−2π² g·U·g)·exp(2πi g·r), summed over the atoms. Here g is the reciprocal vector of length 1/d, r an atom's place, U its tensor of mean square displacements, and f its scattering strength. For X-rays f starts at the atomic number and falls with sin θ/λ, and for neutrons it's a fixed length, which doesn't grow with the atomic number. Both come from standard tables for neutral, natural atoms. The wavelength is set to λ = 1.5406 Å (copper Kα₁) throughout.

Polymorph F2's values are those of ordering F2-1 (P1, 38 atoms) alone. It stands for 100% of the weight at 300 K, which is its own and that of any other orderings that weren't calculated and are assigned to it. It is periodic, so disorder among the sites isn't included.

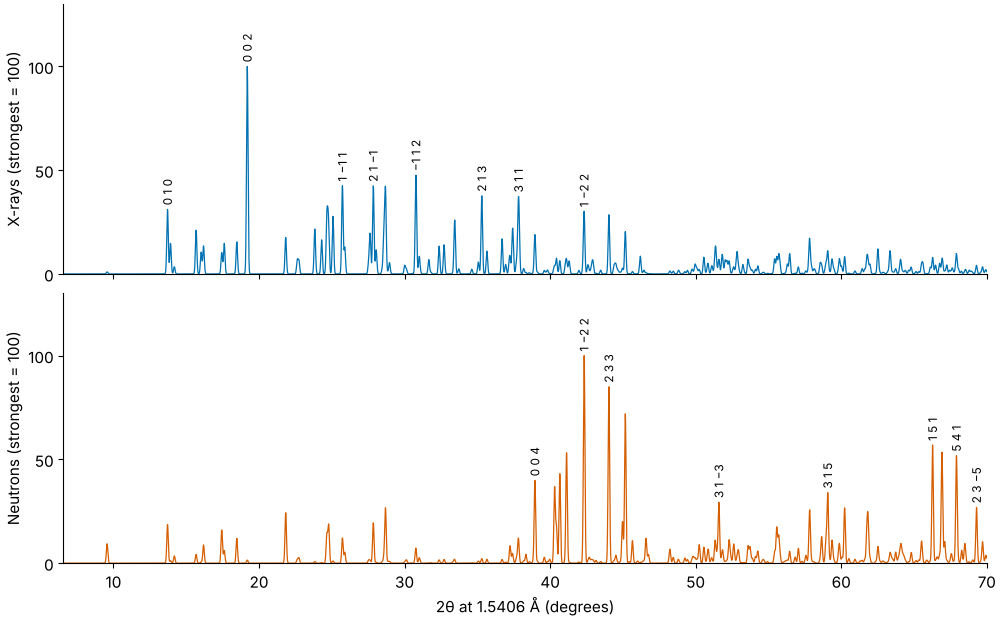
The calculated powder pattern of F2, for X-rays (top) and neutrons (bottom). Lines are given a full width of 0.12°, and some strong peaks are labelled, in the conventional cell of F2, by the reflection that adds the most at their top.

## Polymorph F2

DFT's static cell, in P1, has a = 7.277, b = 7.387 and c = 9.361 Å, with α = 81.3°, β = 81.3° and γ = 61.0°. The thermal strain comes from the learned potential's phonons in twelve strained cells. To first order it is the elastic compliance times Σ E·γ/V, where E is a mode's energy with its zero-point part, γ its Grüneisen tensor and V the volume. At 300 K that gives 0.31%, 0.30% and 0.25% along a, b and c. The cell then has a = 7.300, b = 7.409 and c = 9.384 Å, with α = 81.4°, β = 81.4° and γ = 61.0°, which is 0.9% larger in volume. The fractional coordinates are left as DFT's.

### Thermal motion

An atom of mass m has U = Σ E·e·e*/(m·ω²), averaged over the mesh's wave vectors and summed over the branches, where E is a mode's energy with its zero-point part and e the atom's part of its eigenvector. These come from the learned potential's harmonic phonons, on a mesh of 8×8×6. A finite mesh misses a little of the longest waves' motion. At 300 K the distinct sites have the following, in Å², with B = 8π²U for the mean.

| Element and Wyckoff letter | x | y | z | Least U | Middle | Greatest | Mean U | B |
| --- | --- | --- | --- | --- | --- | --- | --- | --- |
| O a | 0.2293 | 0.6978 | 0.1455 | 0.0038 | 0.0064 | 0.0104 | 0.0069 | 0.54 |
| O a | 0.3110 | 0.0896 | 0.8809 | 0.0036 | 0.0065 | 0.0097 | 0.0066 | 0.52 |
| O a | 0.7682 | 0.7988 | 0.8882 | 0.0037 | 0.0066 | 0.0081 | 0.0061 | 0.48 |
| O a | 0.4759 | 0.6765 | 0.9054 | 0.0038 | 0.0042 | 0.0063 | 0.0048 | 0.38 |
| O a | 0.0582 | 0.1115 | 0.1217 | 0.0037 | 0.0045 | 0.0064 | 0.0049 | 0.39 |
| O a | 0.7657 | 0.9836 | 0.1340 | 0.0041 | 0.0066 | 0.0084 | 0.0064 | 0.50 |
| O a | 0.4129 | 0.3399 | 0.6678 | 0.0041 | 0.0043 | 0.0075 | 0.0053 | 0.42 |
| O a | 0.2881 | 0.0204 | 0.3483 | 0.0040 | 0.0046 | 0.0080 | 0.0055 | 0.44 |
| O a | 0.5520 | 0.1664 | 0.3636 | 0.0040 | 0.0052 | 0.0089 | 0.0060 | 0.48 |
| O a | 0.9868 | 0.6164 | 0.6504 | 0.0038 | 0.0052 | 0.0071 | 0.0054 | 0.42 |
| O a | 0.2629 | 0.7602 | 0.6757 | 0.0038 | 0.0044 | 0.0083 | 0.0055 | 0.44 |
| O a | 0.1378 | 0.4563 | 0.3632 | 0.0035 | 0.0045 | 0.0069 | 0.0049 | 0.39 |
| O a | 0.6395 | 0.3986 | 0.1253 | 0.0038 | 0.0048 | 0.0063 | 0.0050 | 0.39 |
| O a | 0.9143 | 0.5258 | 0.1338 | 0.0037 | 0.0065 | 0.0085 | 0.0062 | 0.49 |
| O a | 0.5053 | 0.8299 | 0.1222 | 0.0039 | 0.0043 | 0.0062 | 0.0048 | 0.38 |
| O a | 0.0337 | 0.9547 | 0.9060 | 0.0038 | 0.0044 | 0.0062 | 0.0048 | 0.38 |
| O a | 0.6320 | 0.2696 | 0.8840 | 0.0039 | 0.0065 | 0.0090 | 0.0065 | 0.51 |
| O a | 0.9088 | 0.3882 | 0.9001 | 0.0040 | 0.0056 | 0.0059 | 0.0052 | 0.41 |
| O a | 0.4498 | 0.5525 | 0.3957 | 0.0048 | 0.0092 | 0.0103 | 0.0081 | 0.64 |
| O a | 0.7313 | 0.7418 | 0.3946 | 0.0038 | 0.0082 | 0.0087 | 0.0069 | 0.55 |
| O a | 0.8638 | 0.0281 | 0.6288 | 0.0038 | 0.0090 | 0.0115 | 0.0081 | 0.64 |
| O a | 0.1033 | 0.2513 | 0.6234 | 0.0042 | 0.0056 | 0.0081 | 0.0060 | 0.47 |
| O a | 0.8924 | 0.3138 | 0.4019 | 0.0039 | 0.0056 | 0.0084 | 0.0060 | 0.47 |
| O a | 0.6868 | 0.5068 | 0.6346 | 0.0037 | 0.0073 | 0.0097 | 0.0069 | 0.54 |
| O a | 0.1887 | 0.5374 | 0.8707 | 0.0041 | 0.0044 | 0.0047 | 0.0044 | 0.35 |
| O a | 0.3420 | 0.2592 | 0.1516 | 0.0039 | 0.0049 | 0.0061 | 0.0050 | 0.39 |
| Al a | 0.2699 | 0.8906 | 0.0144 | 0.0035 | 0.0048 | 0.0051 | 0.0044 | 0.35 |
| Al a | 0.9175 | 0.5077 | 0.5110 | 0.0037 | 0.0043 | 0.0051 | 0.0044 | 0.35 |
| Al a | 0.8241 | 0.1720 | 0.0170 | 0.0038 | 0.0045 | 0.0059 | 0.0047 | 0.37 |
| Al a | 0.7054 | 0.6129 | 0.0126 | 0.0037 | 0.0044 | 0.0046 | 0.0042 | 0.33 |
| Zn a | 0.6541 | 0.2556 | 0.5052 | 0.0042 | 0.0063 | 0.0091 | 0.0066 | 0.52 |
| Zn a | 0.1837 | 0.9942 | 0.5394 | 0.0035 | 0.0071 | 0.0266 | 0.0124 | 0.98 |
| W a | 0.0759 | 0.2901 | 0.2345 | 0.0026 | 0.0032 | 0.0038 | 0.0032 | 0.25 |
| W a | 0.4885 | 0.5023 | 0.7703 | 0.0025 | 0.0034 | 0.0041 | 0.0033 | 0.26 |
| W a | 0.5805 | 0.9438 | 0.2651 | 0.0030 | 0.0033 | 0.0038 | 0.0033 | 0.26 |
| W a | 0.3852 | 0.4695 | 0.2546 | 0.0027 | 0.0034 | 0.0041 | 0.0034 | 0.27 |
| W a | 0.1608 | 0.3289 | 0.7820 | 0.0026 | 0.0032 | 0.0039 | 0.0032 | 0.25 |
| W a | 0.9720 | 0.8227 | 0.7710 | 0.0029 | 0.0031 | 0.0038 | 0.0033 | 0.26 |

| T (K) | Mean U of O | Mean U of Al | Mean U of Zn | Mean U of W |
| --- | --- | --- | --- | --- |
| 0 | 0.0028 | 0.0019 | 0.0020 | 0.0007 |
| 100 | 0.0033 | 0.0024 | 0.0036 | 0.0013 |
| 200 | 0.0044 | 0.0033 | 0.0065 | 0.0023 |
| 300 | 0.0058 | 0.0045 | 0.0095 | 0.0033 |
| 400 | 0.0074 | 0.0057 | 0.0125 | 0.0043 |
| 600 | 0.0106 | 0.0082 | 0.0187 | 0.0065 |
| 900 | 0.0155 | 0.0121 | 0.0279 | 0.0097 |

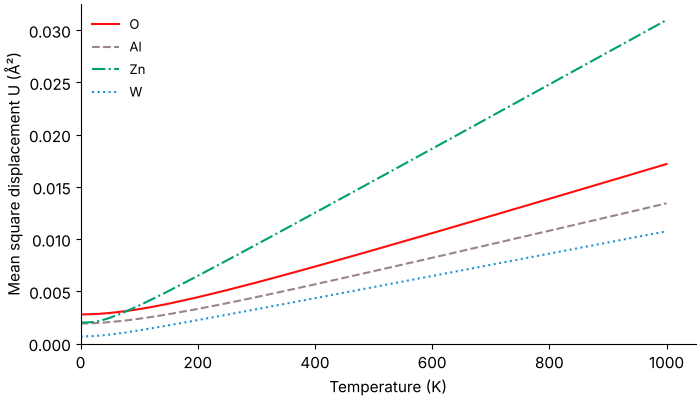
The harmonic mean square displacement along one direction in F2, averaged over directions and over each element's atoms. What remains at 0 K is zero-point motion.

### The strongest X-ray line, worked through

For 0 0 2, d = 4.6206 Å, so 2θ = 19.19° and sin θ/λ = 0.1082 per Å. Each element's sum is over its atoms in the calculated cell of 38, and holds their phases and thermal factors.

| Element | f (electrons) | Sum, real part | Imaginary part |
| --- | --- | --- | --- |
| O | 7.13 | −0.725 | −0.083 |
| Al | 11.02 | 3.923 | 0.683 |
| Zn | 27.65 | 1.869 | 0.538 |
| W | 69.24 | −5.796 | −0.955 |

Adding f times each sum gives |F| = 314.7 electrons. The line's strength is |F|² times the number of equivalent reflections, 2, times the Lorentz and polarisation factor (1 + cos²2θ)/(sin²θ·cos θ) = 69.0. Neutrons have the same form without the factor 1 + cos²2θ.

### Lines

From 2θ = 3.1° to 70°, 257 distinct reflections reach 1% of the strongest for X-rays or for neutrons. These are the 150 strongest. Reflections that overlap are listed apart.

| h k l | d (Å) | 2θ (°) | Equivalents | X-ray F (electrons) | X-ray strength (strongest = 100) | Neutron F (fm) | Neutron strength (strongest = 100) |
| --- | --- | --- | --- | --- | --- | --- | --- |
| 0 0 1 | 9.2412 | 9.56 | 2 | 15.4 | 1.0 | 10.5 | 9.5 |
| 0 1 0 | 6.4516 | 13.71 | 2 | 124.4 | 31.1 | 21.1 | 19.0 |
| 1 0 0 | 6.3572 | 13.92 | 2 | 86.9 | 14.7 | 5.4 | 1.2 |
| 1 1 0 | 6.2402 | 14.18 | 2 | 43.1 | 3.5 | 9.4 | 3.5 |
| 1 1 1 | 5.6474 | 15.68 | 2 | 117.4 | 21.1 | 11.4 | 4.3 |
| 0 1 1 | 5.5268 | 16.02 | 2 | 84.5 | 10.4 | 4.4 | 0.6 |
| 1 0 1 | 5.4705 | 16.19 | 2 | 97.0 | 13.5 | 17.1 | 9.0 |
| 0 1 −1 | 5.0812 | 17.44 | 2 | 91.1 | 10.2 | 24.8 | 16.3 |
| 1 0 −1 | 5.0320 | 17.61 | 2 | 110.4 | 14.7 | 15.3 | 6.1 |
| 1 1 −1 | 4.7987 | 18.47 | 2 | 118.9 | 15.5 | 22.6 | 12.1 |
| 0 0 2 | 4.6206 | 19.19 | 2 | 314.7 | 100.0 | 8.2 | 1.5 |
| 1 1 2 | 4.0673 | 21.83 | 2 | 150.7 | 17.6 | 38.0 | 24.7 |
| 0 1 2 | 3.9263 | 22.63 | 2 | 96.0 | 6.6 | 10.6 | 1.8 |
| 1 0 2 | 3.9071 | 22.74 | 2 | 93.8 | 6.3 | 12.8 | 2.6 |
| 1 −1 0 | 3.7305 | 23.83 | 2 | 183.2 | 21.6 | 7.3 | 0.8 |
| 1 2 0 | 3.6596 | 24.30 | 2 | 163.1 | 16.4 | 4.3 | 0.3 |
| 2 1 0 | 3.6079 | 24.66 | 2 | 162.2 | 15.8 | 29.3 | 11.6 |
| 0 1 −2 | 3.6071 | 24.66 | 2 | 123.6 | 9.2 | 10.7 | 1.6 |
| 1 2 1 | 3.5957 | 24.74 | 2 | 170.8 | 17.4 | 16.8 | 3.8 |
| 1 0 −2 | 3.5884 | 24.79 | 2 | 143.9 | 12.3 | 34.7 | 16.2 |
| 2 1 1 | 3.5475 | 25.08 | 2 | 219.2 | 27.8 | 9.0 | 1.1 |
| 1 −1 1 | 3.4601 | 25.73 | 2 | 244.8 | 32.9 | 28.3 | 10.0 |
| −1 1 1 | 3.4584 | 25.74 | 2 | 133.7 | 9.8 | 14.1 | 2.5 |
| 1 1 −2 | 3.4383 | 25.89 | 2 | 153.3 | 12.7 | 20.6 | 5.3 |
| 1 2 −1 | 3.2375 | 27.53 | 2 | 100.3 | 4.8 | 11.4 | 1.4 |
| 0 2 0 | 3.2258 | 27.63 | 2 | 200.4 | 18.9 | 11.1 | 1.3 |
| 2 1 −1 | 3.2008 | 27.85 | 2 | 302.3 | 42.4 | 43.0 | 19.8 |
| 2 0 0 | 3.1786 | 28.05 | 2 | 159.3 | 11.6 | 6.6 | 0.5 |
| 2 2 0 | 3.1201 | 28.59 | 2 | 201.7 | 17.8 | 16.6 | 2.8 |
| 1 2 2 | 3.1092 | 28.69 | 2 | 301.0 | 39.4 | 51.4 | 26.8 |
| 0 0 3 | 3.0804 | 28.96 | 2 | 109.0 | 5.1 | 8.7 | 0.8 |
| 1 1 3 | 2.9753 | 30.01 | 2 | 100.9 | 4.0 | 8.7 | 0.7 |
| 1 −1 2 | 2.9036 | 30.77 | 2 | 253.3 | 24.0 | 25.5 | 5.8 |
| −1 1 2 | 2.9015 | 30.79 | 2 | 256.6 | 24.6 | 13.9 | 1.7 |
| 0 1 3 | 2.8817 | 31.01 | 2 | 149.6 | 8.3 | 17.3 | 2.6 |
| 2 2 2 | 2.8237 | 31.66 | 2 | 140.0 | 6.9 | 3.2 | 0.1 |
| 0 2 2 | 2.7634 | 32.37 | 2 | 199.8 | 13.4 | 14.1 | 1.6 |
| 2 0 2 | 2.7352 | 32.71 | 2 | 206.9 | 14.1 | 15.1 | 1.8 |
| 1 0 −3 | 2.6798 | 33.41 | 2 | 115.3 | 4.2 | 12.7 | 1.2 |
| 1 2 −2 | 2.6767 | 33.45 | 2 | 269.8 | 22.8 | 10.3 | 0.8 |
| 1 2 3 | 2.5569 | 35.07 | 2 | 142.4 | 5.7 | 12.1 | 1.0 |
| 0 2 −2 | 2.5406 | 35.30 | 2 | 195.2 | 10.6 | 15.2 | 1.6 |
| 2 1 3 | 2.5401 | 35.31 | 2 | 312.3 | 27.1 | 10.0 | 0.7 |
| 2 0 −2 | 2.5160 | 35.66 | 2 | 201.0 | 11.0 | 16.6 | 1.9 |
| 1 −2 0 | 2.4469 | 36.70 | 2 | 257.3 | 16.9 | 16.8 | 1.8 |
| 2 −1 0 | 2.4312 | 36.94 | 2 | 134.8 | 4.6 | 8.7 | 0.5 |
| 1 3 1 | 2.4156 | 37.19 | 2 | 132.9 | 4.4 | 9.9 | 0.6 |
| 2 2 3 | 2.4119 | 37.25 | 2 | 133.6 | 4.4 | 34.5 | 7.4 |
| 2 3 1 | 2.4021 | 37.41 | 2 | 243.3 | 14.5 | 25.8 | 4.1 |
| 2 2 −2 | 2.3994 | 37.45 | 2 | 197.8 | 9.6 | 12.1 | 0.9 |
| −1 2 1 | 2.3852 | 37.68 | 2 | 142.0 | 4.9 | 19.4 | 2.3 |
| 2 3 0 | 2.3791 | 37.78 | 2 | 169.7 | 6.9 | 20.5 | 2.5 |
| 3 2 1 | 2.3778 | 37.80 | 2 | 165.0 | 6.5 | 4.3 | 0.1 |
| 3 1 1 | 2.3765 | 37.83 | 2 | 196.7 | 9.2 | 41.0 | 10.2 |
| 1 −1 3 | 2.3761 | 37.83 | 2 | 168.0 | 6.7 | 1.8 | 0.0 |
| 3 1 0 | 2.3739 | 37.87 | 2 | 221.5 | 11.7 | 3.8 | 0.1 |
| 1 −2 1 | 2.3461 | 38.34 | 2 | 55.1 | 0.7 | 27.0 | 4.3 |
| 0 0 4 | 2.3103 | 38.95 | 2 | 290.8 | 18.9 | 84.0 | 40.6 |
| 3 1 2 | 2.2357 | 40.31 | 2 | 106.8 | 2.4 | 81.3 | 35.8 |
| 3 1 −1 | 2.2290 | 40.44 | 2 | 190.1 | 7.4 | 56.5 | 17.2 |
| 2 3 −1 | 2.2170 | 40.66 | 2 | 177.2 | 6.4 | 90.9 | 44.0 |
| −1 2 2 | 2.1929 | 41.13 | 2 | 177.3 | 6.2 | 101.7 | 54.0 |
| 2 1 −3 | 2.1851 | 41.28 | 2 | 142.9 | 4.0 | 5.0 | 0.1 |
| 0 2 −3 | 2.1346 | 42.31 | 2 | 133.0 | 3.3 | 21.4 | 2.3 |
| 1 −2 2 | 2.1331 | 42.34 | 2 | 380.9 | 27.0 | 142.0 | 100.0 |
| 3 0 1 | 2.1068 | 42.89 | 2 | 139.1 | 3.5 | 4.1 | 0.1 |
| 1 2 4 | 2.1040 | 42.95 | 2 | 152.3 | 4.2 | 17.4 | 1.5 |
| 2 3 3 | 2.0548 | 44.03 | 2 | 394.4 | 26.5 | 135.9 | 85.5 |
| 3 1 3 | 2.0141 | 44.97 | 2 | 130.9 | 2.8 | 67.6 | 20.4 |
| 3 1 −2 | 2.0059 | 45.16 | 2 | 356.0 | 20.4 | 128.6 | 73.3 |
| 2 3 −2 | 1.9856 | 45.65 | 2 | 85.4 | 1.1 | 50.4 | 11.0 |
| −1 1 4 | 1.9635 | 46.20 | 2 | 173.8 | 4.6 | 4.7 | 0.1 |
| −1 2 3 | 1.9479 | 46.59 | 2 | 64.7 | 0.6 | 53.8 | 12.2 |
| 2 −1 3 | 1.9414 | 46.75 | 2 | 34.2 | 0.2 | 32.0 | 4.3 |
| 1 −2 3 | 1.8855 | 48.23 | 2 | 95.2 | 1.3 | 38.5 | 5.9 |
| 2 3 4 | 1.8144 | 50.24 | 2 | 128.6 | 2.1 | 49.4 | 9.0 |
| 0 2 −4 | 1.8035 | 50.57 | 2 | 206.3 | 5.3 | 39.5 | 5.7 |
| 2 0 −4 | 1.7942 | 50.85 | 2 | 162.5 | 3.2 | 29.8 | 3.2 |
| 3 −1 0 | 1.7790 | 51.32 | 2 | 173.4 | 3.6 | 17.2 | 1.1 |
| −1 3 1 | 1.7789 | 51.32 | 2 | 96.5 | 1.1 | 35.2 | 4.4 |
| 3 1 4 | 1.7779 | 51.35 | 2 | 170.4 | 3.5 | 40.4 | 5.8 |
| 1 4 0 | 1.7767 | 51.39 | 2 | 252.5 | 7.6 | 14.8 | 0.8 |
| 4 2 2 | 1.7738 | 51.48 | 2 | 104.2 | 1.3 | 36.2 | 4.6 |
| 3 1 −3 | 1.7700 | 51.59 | 2 | 241.1 | 6.9 | 91.4 | 29.6 |
| 3 −1 1 | 1.7634 | 51.80 | 2 | 236.4 | 6.6 | 28.4 | 2.8 |
| 1 2 5 | 1.7616 | 51.86 | 2 | 191.9 | 4.3 | 36.8 | 4.8 |
| 2 1 5 | 1.7563 | 52.03 | 2 | 211.3 | 5.2 | 2.4 | 0.0 |
| 4 3 1 | 1.7524 | 52.15 | 2 | 227.7 | 6.0 | 20.2 | 1.4 |
| 2 3 −3 | 1.7480 | 52.29 | 2 | 223.1 | 5.7 | 55.2 | 10.5 |
| 2 4 −1 | 1.7449 | 52.39 | 2 | 24.1 | 0.1 | 30.5 | 3.2 |
| 3 2 −3 | 1.7382 | 52.61 | 2 | 165.2 | 3.1 | 50.3 | 8.7 |
| 1 4 2 | 1.7314 | 52.83 | 2 | 234.8 | 6.2 | 23.3 | 1.8 |
| −3 1 1 | 1.7308 | 52.85 | 2 | 183.3 | 3.8 | 16.3 | 0.9 |
| 3 4 2 | 1.7286 | 52.93 | 2 | 99.8 | 1.1 | 35.6 | 4.3 |
| 2 2 −4 | 1.7191 | 53.24 | 2 | 201.5 | 4.5 | 8.0 | 0.2 |
| −1 2 4 | 1.7086 | 53.60 | 2 | 249.5 | 6.8 | 49.8 | 8.3 |
| 2 −1 4 | 1.7045 | 53.74 | 2 | 143.6 | 2.2 | 41.4 | 5.7 |
| 3 −1 2 | 1.6889 | 54.27 | 2 | 191.1 | 3.9 | 41.1 | 5.5 |
| 1 −1 5 | 1.6566 | 55.42 | 2 | 265.4 | 7.1 | 38.9 | 4.8 |
| 1 −2 4 | 1.6525 | 55.57 | 2 | 284.1 | 8.1 | 73.9 | 17.1 |
| 0 3 4 | 1.6493 | 55.68 | 2 | 116.5 | 1.4 | 39.6 | 4.9 |
| 4 3 −1 | 1.6486 | 55.71 | 2 | 271.9 | 7.4 | 51.1 | 8.2 |
| −3 1 2 | 1.6329 | 56.30 | 2 | 220.5 | 4.7 | 22.0 | 1.5 |
| 4 3 3 | 1.6286 | 56.46 | 2 | 275.0 | 7.3 | 42.3 | 5.5 |
| 0 4 0 | 1.6129 | 57.06 | 2 | 156.2 | 2.3 | 48.6 | 7.1 |
| 3 3 −3 | 1.5996 | 57.58 | 2 | 101.8 | 1.0 | 32.6 | 3.2 |
| 1 4 −2 | 1.5938 | 57.80 | 2 | 298.5 | 8.2 | 41.5 | 5.1 |
| 2 3 5 | 1.5930 | 57.84 | 2 | 323.1 | 9.6 | 85.5 | 21.6 |
| 4 0 1 | 1.5902 | 57.95 | 2 | 186.9 | 3.2 | 10.4 | 0.3 |
| 3 −1 3 | 1.5752 | 58.55 | 2 | 235.1 | 4.9 | 24.7 | 1.8 |
| 1 3 5 | 1.5727 | 58.65 | 2 | 208.6 | 3.9 | 64.8 | 12.1 |
| 0 4 −1 | 1.5654 | 58.96 | 2 | 225.4 | 4.5 | 61.7 | 10.9 |
| 4 4 2 | 1.5628 | 59.06 | 2 | 207.1 | 3.8 | 48.7 | 6.8 |
| 3 1 5 | 1.5624 | 59.08 | 2 | 285.4 | 7.1 | 97.6 | 27.2 |
| 3 1 −4 | 1.5556 | 59.36 | 2 | 277.1 | 6.6 | 60.3 | 10.3 |
| 4 0 −1 | 1.5435 | 59.88 | 2 | 284.3 | 6.9 | 54.4 | 8.3 |
| 0 0 6 | 1.5402 | 60.02 | 2 | 205.2 | 3.6 | 3.8 | 0.0 |
| 2 3 −4 | 1.5352 | 60.23 | 2 | 283.9 | 6.7 | 95.2 | 25.1 |
| 4 4 3 | 1.5010 | 61.75 | 2 | 223.1 | 3.9 | 61.0 | 9.9 |
| −1 2 5 | 1.4991 | 61.84 | 2 | 263.3 | 5.5 | 87.5 | 20.4 |
| 4 4 −1 | 1.4961 | 61.98 | 2 | 218.1 | 3.7 | 18.3 | 0.9 |
| 2 −3 0 | 1.4846 | 62.51 | 2 | 309.5 | 7.4 | 38.9 | 4.0 |
| 0 4 3 | 1.4844 | 62.52 | 2 | 244.3 | 4.6 | 36.8 | 3.6 |
| 3 5 1 | 1.4671 | 63.34 | 2 | 263.3 | 5.2 | 0.4 | 0.0 |
| 4 0 3 | 1.4667 | 63.36 | 2 | 264.6 | 5.2 | 35.9 | 3.3 |
| 3 0 5 | 1.4589 | 63.74 | 2 | 183.4 | 2.5 | 46.0 | 5.4 |
| 2 5 2 | 1.4534 | 64.01 | 2 | 127.8 | 1.2 | 38.3 | 3.7 |
| 5 2 1 | 1.4520 | 64.08 | 2 | 277.4 | 5.6 | 13.2 | 0.4 |
| 1 −2 5 | 1.4517 | 64.10 | 2 | 73.8 | 0.4 | 47.1 | 5.6 |
| 5 3 1 | 1.4494 | 64.21 | 2 | 128.3 | 1.2 | 35.5 | 3.2 |
| 2 0 6 | 1.4373 | 64.81 | 2 | 162.6 | 1.9 | 42.8 | 4.6 |
| 1 −1 6 | 1.4240 | 65.50 | 2 | 163.5 | 1.9 | 44.5 | 4.9 |
| −1 1 6 | 1.4233 | 65.53 | 2 | 204.8 | 2.9 | 52.0 | 6.6 |
| −2 3 2 | 1.4217 | 65.61 | 2 | 252.6 | 4.4 | 15.0 | 0.6 |
| 1 5 1 | 1.4091 | 66.27 | 2 | 294.6 | 5.9 | 155.0 | 57.9 |
| 2 −3 2 | 1.4052 | 66.48 | 2 | 229.0 | 3.5 | 19.1 | 0.9 |
| 3 5 3 | 1.4002 | 66.75 | 2 | 259.6 | 4.5 | 12.4 | 0.4 |
| 4 −1 0 | 1.3972 | 66.92 | 2 | 241.0 | 3.9 | 148.5 | 52.4 |
| 3 5 −1 | 1.3964 | 66.96 | 2 | 252.7 | 4.2 | 30.7 | 2.2 |
| 4 −1 1 | 1.3937 | 67.11 | 2 | 139.6 | 1.3 | 66.6 | 10.5 |
| 5 2 −1 | 1.3912 | 67.24 | 2 | 251.6 | 4.2 | 21.5 | 1.1 |
| 1 3 6 | 1.3853 | 67.57 | 2 | 49.9 | 0.2 | 37.6 | 3.3 |
| 5 2 3 | 1.3793 | 67.90 | 2 | 236.2 | 3.6 | 17.4 | 0.7 |
| 5 4 1 | 1.3791 | 67.91 | 2 | 281.9 | 5.1 | 139.6 | 45.4 |
| 3 1 6 | 1.3784 | 67.95 | 2 | 117.9 | 0.9 | 60.9 | 8.6 |
| 3 1 −5 | 1.3726 | 68.28 | 2 | 22.6 | 0.0 | 52.2 | 6.3 |
| 5 4 2 | 1.3688 | 68.49 | 2 | 100.6 | 0.6 | 60.4 | 8.4 |
| 4 1 5 | 1.3551 | 69.28 | 2 | 122.1 | 0.9 | 39.7 | 3.6 |
| 2 3 −5 | 1.3549 | 69.30 | 2 | 216.2 | 2.9 | 101.1 | 23.2 |
| 1 2 −6 | 1.3479 | 69.71 | 2 | 236.4 | 3.4 | 65.7 | 9.7 |

## Limits

As a test, six supercells were drawn from the harmonic phonons' own distribution of displacements, with zero-point motion. This is the rms force that the harmonic constants miss in them, as a share of the whole, at the first of 100, 300 and 600 K where it passes 40%. The test's supercell is smaller than the phonons', and has harmonic constants of its own. A large share need not shift an element's mean frequency much.

| T (K) | All atoms of F2 | O | Al | Zn | W |
| --- | --- | --- | --- | --- | --- |
| 600 | 36% | 34% | 35% | 76% | 26% |

Texture, absorption, anomalous scattering and diffuse scattering are left out. Each ordering is periodic, so lines that come only from its order would be weaker, broader or absent in a disordered sample. With the force constants interpolated between the supercell's own wave vectors, F2 has imaginary modes down to 0.15i THz, which are left out of any sum that meets them. At q = (−1/18, 1/18, −1/18) in the conventional cell's reciprocal axes, interpolation gives 0.15i THz, and a supercell that holds that wave vector gives 0.50 THz. So that mode is an artefact of the interpolation. For Zn in F2 76% of the rms force isn't harmonic at 600 K, so that element's motion is rough from there. No separate long-range electric term is added to the phonons, so the splitting of longitudinal from transverse optical modes is missing at Γ and rough near it.
